# Photoelasticity: Ca3Cr2Ga2O3F18, polymorph F1

The nominal charges in Ca3Cr2Ga2O3F18 are Ca +2, Cr +6, Ga +3, O -2 and F -1.

## Ordering F1-1 (P1)

It stands for 85% of the polymorph at 300 K. Its modes are its own, so what follows isn't averaged with other orderings.

The modes are from r²SCAN+rVV10 with a Hubbard U of 4.25 eV on Cr, and the response to a field from HSE06, in our DFT code. The log of the vibrations tells of the spins and the U.

A strain changes the refractive indices. The photoelastic tensor p is the slope of the inverse of ε∞ against the strain.

The relaxed cell was strained in each of the six ways, in both senses, with the atoms held at their fractional places. The stress in GPa, positive in tension, and the forces in eV/Å are from r²SCAN+rVV10 with a Hubbard U of 4.25 eV on Cr on a mesh of 6×5×4 k-points. ε∞ is from HSE06 on a mesh of 4×3×3. Shears are engineering strains, and tensors are listed as xx, yy, zz, yz, xz and xy. Our DFT code returned:

```
strain xx +1%
stress 1.8586 0.6323 0.6665 0.0569 0.0325 0.0151
ε∞ 2.132361 2.050525 2.142716 -0.032901 -0.021106 -0.016390
O1 0.17266 -0.03081 -0.23977
O2 -0.17032 0.03277 0.24545
O3 0.02194 -0.02815 0.02576
F1 -0.04228 -0.09450 -0.06814
F2 -0.09863 0.04494 -0.01668
F3 -0.03160 0.04188 0.02668
F4 0.05746 0.01298 0.00575
F5 0.11900 -0.03922 0.06785
F6 -0.29549 -0.06376 -0.08462
F7 0.00359 -0.05578 0.02599
F8 0.06250 0.03105 0.00953
F9 0.04838 -0.02123 -0.03912
F10 -0.09758 0.02687 0.04008
F11 0.15423 0.03799 0.03255
F12 0.04824 -0.02646 -0.06972
F13 -0.07093 -0.01480 0.06356
F14 -0.01643 0.01301 0.01654
F15 -0.10578 -0.07343 -0.03594
F16 0.07620 -0.01568 -0.06334
F17 -0.00884 0.02959 -0.03153
F18 0.09035 0.10472 -0.02941
Ca1 -0.01461 -0.03142 -0.02899
Ca2 -0.05164 0.00006 0.04882
Ca3 -0.01221 0.04192 0.00594
Cr1 -0.01213 0.06331 -0.00849
Cr2 0.18111 -0.09107 0.10053
Ga1 -0.00545 0.04384 0.04899
Ga2 -0.00171 0.06136 -0.04834

strain xx -1%
stress -1.9955 -0.6765 -0.7131 -0.0636 -0.0422 -0.0197
ε∞ 2.133564 2.059838 2.153017 -0.033607 -0.020016 -0.016568
O1 -0.17708 0.03241 0.25131
O2 0.17449 -0.03456 -0.25766
O3 -0.02105 0.02944 -0.02717
F1 0.03782 0.10110 0.07369
F2 0.11293 -0.05015 0.02157
F3 0.02798 -0.04234 -0.02992
F4 -0.05863 -0.01534 -0.00422
F5 -0.12819 0.04325 -0.07604
F6 0.32453 0.07071 0.09398
F7 -0.00954 0.05721 -0.02891
F8 -0.06756 -0.03413 -0.01051
F9 -0.05004 0.02203 0.04139
F10 0.10275 -0.02903 -0.04358
F11 -0.16176 -0.04249 -0.03641
F12 -0.04753 0.02788 0.07754
F13 0.07742 0.01277 -0.06537
F14 0.01696 -0.01323 -0.01665
F15 0.11002 0.07770 0.03750
F16 -0.08418 0.02036 0.06716
F17 0.00694 -0.03037 0.03171
F18 -0.08900 -0.11133 0.03377
Ca1 0.01542 0.03423 0.03448
Ca2 0.05766 0.00121 -0.05570
Ca3 0.01015 -0.04503 -0.00634
Cr1 0.01179 -0.06597 0.00768
Cr2 -0.20345 0.09261 -0.11080
Ga1 0.00658 -0.04575 -0.04973
Ga2 0.00455 -0.06317 0.04722

strain yy +1%
stress 0.6293 1.4635 0.7457 -0.1448 0.0050 0.1517
ε∞ 2.127232 2.054715 2.141985 -0.033303 -0.019567 -0.017195
O1 0.00268 0.00205 -0.00543
O2 -0.00209 0.00002 0.00301
O3 0.07334 -0.20038 0.15919
F1 -0.06628 -0.10878 -0.03912
F2 -0.01552 0.05533 -0.01116
F3 -0.02806 0.12796 0.05306
F4 0.05654 0.04577 0.01808
F5 0.02296 -0.01224 0.01081
F6 -0.03626 -0.06476 -0.03319
F7 -0.05498 -0.15794 0.03233
F8 0.02420 0.06225 0.01359
F9 -0.00070 -0.10062 -0.05051
F10 -0.02423 -0.00643 -0.00942
F11 0.09462 0.07620 0.01810
F12 0.03201 -0.01957 -0.02339
F13 -0.03253 -0.02439 0.04994
F14 0.00233 0.12643 0.03929
F15 -0.08174 -0.05287 -0.06854
F16 0.02011 0.03713 -0.08018
F17 -0.03789 0.01981 -0.04391
F18 0.07142 0.12629 0.00778
Ca1 -0.00735 0.03094 0.04267
Ca2 -0.01516 -0.04339 0.02602
Ca3 0.00186 0.02673 -0.01564
Cr1 -0.00653 -0.02412 0.01004
Cr2 -0.06987 0.05848 -0.12910
Ga1 0.04274 -0.05777 -0.03219
Ga2 0.03441 0.07785 0.05780

strain yy -1%
stress -0.6795 -1.5401 -0.8067 0.1666 -0.0033 -0.1732
ε∞ 2.138583 2.055763 2.153834 -0.033251 -0.021595 -0.015755
O1 -0.00578 -0.00155 0.01025
O2 0.00537 -0.00116 -0.00780
O3 -0.08034 0.21403 -0.17536
F1 0.07166 0.11306 0.04143
F2 0.01357 -0.05864 0.01251
F3 0.03305 -0.13509 -0.05888
F4 -0.06172 -0.05183 -0.01632
F5 -0.02266 0.01184 -0.01021
F6 0.03745 0.06685 0.03462
F7 0.06032 0.16656 -0.03526
F8 -0.02485 -0.06165 -0.01552
F9 0.00082 0.10426 0.05210
F10 0.02484 0.00773 0.01059
F11 -0.10018 -0.07919 -0.01853
F12 -0.03313 0.01891 0.02396
F13 0.03455 0.02530 -0.05251
F14 -0.00353 -0.13077 -0.03773
F15 0.08658 0.04982 0.07552
F16 -0.02129 -0.04028 0.08637
F17 0.04093 -0.01733 0.04464
F18 -0.07768 -0.13202 -0.00778
Ca1 0.00877 -0.03137 -0.04484
Ca2 0.01467 0.04898 -0.02956
Ca3 -0.00212 -0.02786 0.01551
Cr1 0.00729 0.02436 -0.01341
Cr2 0.07607 -0.06156 0.14599
Ga1 -0.04662 0.06014 0.03227
Ga2 -0.03602 -0.08153 -0.06209

strain zz +1%
stress 0.6653 0.7468 1.7866 0.0230 -0.1783 -0.0952
ε∞ 2.128503 2.050495 2.148430 -0.033612 -0.020800 -0.016200
O1 0.33236 -0.06534 -0.47246
O2 -0.33406 0.06510 0.46923
O3 0.07655 -0.17479 0.25896
F1 -0.02193 -0.03191 -0.05722
F2 -0.00908 -0.00179 0.01343
F3 -0.02163 0.06145 0.03614
F4 0.04433 -0.01442 0.07660
F5 0.02136 -0.01781 0.05164
F6 -0.02869 -0.03793 -0.03142
F7 -0.00229 -0.05059 -0.00282
F8 0.01516 0.03420 -0.00315
F9 0.05641 -0.11482 -0.20680
F10 -0.04682 -0.02784 -0.07632
F11 0.05039 0.03421 0.03994
F12 0.04078 -0.01780 -0.05190
F13 -0.03043 0.00428 0.13880
F14 -0.01967 0.12104 0.17309
F15 -0.02585 -0.02060 -0.03713
F16 0.03111 0.02302 -0.15934
F17 -0.04984 0.06324 -0.13957
F18 0.01579 0.02862 -0.01953
Ca1 0.03577 0.05342 0.01022
Ca2 0.00135 0.03105 0.03777
Ca3 -0.00335 -0.01936 0.01428
Cr1 -0.00337 0.00429 -0.08866
Cr2 -0.11530 0.17998 -0.02542
Ga1 -0.04401 0.01087 0.00150
Ga2 0.03498 -0.11976 0.05007

strain zz -1%
stress -0.7142 -0.8056 -1.9084 -0.0249 0.1911 0.1076
ε∞ 2.137265 2.059912 2.147495 -0.032896 -0.020354 -0.016797
O1 -0.35737 0.07039 0.49826
O2 0.35936 -0.07031 -0.49469
O3 -0.08499 0.19437 -0.28062
F1 0.02336 0.03238 0.05837
F2 0.00811 0.00421 -0.01570
F3 0.02386 -0.06326 -0.03329
F4 -0.04669 0.01832 -0.08286
F5 -0.02167 0.01762 -0.05130
F6 0.03090 0.03876 0.03197
F7 0.00333 0.05224 0.01145
F8 -0.01463 -0.03668 0.00716
F9 -0.06431 0.12551 0.22571
F10 0.04770 0.03458 0.08855
F11 -0.05289 -0.03498 -0.04051
F12 -0.04404 0.01617 0.04765
F13 0.03185 -0.00282 -0.14459
F14 0.02301 -0.13183 -0.19089
F15 0.02624 0.02032 0.03728
F16 -0.03282 -0.02571 0.16663
F17 0.05380 -0.07017 0.15001
F18 -0.01652 -0.02932 0.01842
Ca1 -0.03883 -0.05466 -0.01171
Ca2 0.00000 -0.03483 -0.04238
Ca3 0.00196 0.02206 -0.01734
Cr1 0.00214 -0.00358 0.09296
Cr2 0.12919 -0.20454 0.02752
Ga1 0.04632 -0.01245 0.00040
Ga2 -0.03634 0.12822 -0.05648

strain yz +2%
stress 0.0934 -0.3652 -0.0114 1.5015 -0.2017 -0.0439
ε∞ 2.131711 2.054572 2.145876 -0.028318 -0.020658 -0.015927
O1 0.09430 -0.02623 -0.13338
O2 -0.09972 0.01985 0.13432
O3 -0.17630 0.42100 -0.45679
F1 -0.05878 -0.07228 -0.05653
F2 0.02163 -0.03187 -0.01550
F3 -0.04756 0.17808 0.11922
F4 -0.06617 0.00461 -0.04669
F5 -0.05130 0.01783 -0.03482
F6 -0.06081 -0.05859 -0.08011
F7 0.03245 0.07037 -0.10942
F8 0.01750 0.02358 0.06332
F9 0.04283 -0.08945 -0.22665
F10 -0.04520 -0.04538 -0.08153
F11 0.08749 0.02756 0.04079
F12 0.06342 -0.03896 -0.02639
F13 -0.00506 0.06484 -0.00078
F14 -0.03517 0.06038 0.22212
F15 -0.04792 -0.13214 -0.01661
F16 0.04387 -0.15076 0.06966
F17 0.07603 -0.06476 0.13563
F18 -0.00999 0.01206 0.06666
Ca1 -0.03406 0.09876 0.08964
Ca2 0.02569 0.03099 0.08700
Ca3 -0.04448 -0.06578 -0.03791
Cr1 0.02875 0.08117 0.04168
Cr2 0.31073 -0.43898 0.49388
Ga1 -0.10416 -0.03198 0.07737
Ga2 0.04203 0.13609 -0.31821

strain yz -2%
stress -0.1472 0.2577 -0.1059 -1.4722 0.2043 0.0460
ε∞ 2.134176 2.056005 2.150146 -0.038255 -0.020435 -0.017096
O1 -0.09592 0.02417 0.13596
O2 0.10190 -0.01755 -0.13710
O3 0.15542 -0.37932 0.40865
F1 0.06442 0.07697 0.05917
F2 -0.02374 0.03073 0.01167
F3 0.05471 -0.19221 -0.12752
F4 0.05789 -0.00552 0.03837
F5 0.04909 -0.01827 0.03479
F6 0.06631 0.06416 0.08163
F7 -0.02834 -0.06093 0.10765
F8 -0.01888 -0.02915 -0.06357
F9 -0.04449 0.10311 0.23737
F10 0.04651 0.05061 0.09423
F11 -0.09716 -0.03038 -0.04121
F12 -0.06768 0.03901 0.02709
F13 0.00711 -0.06280 -0.00600
F14 0.03615 -0.07635 -0.22965
F15 0.04849 0.13133 0.01915
F16 -0.04396 0.14540 -0.05530
F17 -0.06572 0.06178 -0.12261
F18 0.00520 -0.01778 -0.06806
Ca1 0.03206 -0.10938 -0.09434
Ca2 -0.02271 -0.02682 -0.08539
Ca3 0.04208 0.06267 0.04414
Cr1 -0.02486 -0.08015 -0.04688
Cr2 -0.29351 0.40510 -0.45258
Ga1 0.10467 0.03914 -0.07073
Ga2 -0.04502 -0.12758 0.30104

strain xz +2%
stress 0.0369 -0.0130 -0.4090 -0.2059 1.2217 0.1194
ε∞ 2.131962 2.057016 2.146812 -0.033803 -0.014835 -0.016479
O1 -0.50089 0.09890 0.72200
O2 0.51311 -0.10531 -0.72546
O3 0.10848 -0.16213 0.19381
F1 -0.10872 -0.05312 -0.02994
F2 -0.06415 0.02773 -0.04016
F3 0.08486 -0.04759 -0.03276
F4 -0.00556 -0.05835 0.08621
F5 0.11663 -0.04654 0.04358
F6 -0.12982 -0.05829 -0.09870
F7 0.04201 0.03204 -0.02119
F8 0.01369 0.02114 0.02805
F9 -0.10710 0.06136 0.16817
F10 0.06774 -0.02703 -0.05695
F11 0.06664 0.06976 0.08825
F12 -0.11652 0.03848 0.06956
F13 0.08316 0.00070 -0.04656
F14 0.04607 -0.04780 -0.04112
F15 -0.06419 -0.03680 -0.05215
F16 -0.10770 0.03955 0.05837
F17 -0.02363 0.05400 -0.09514
F18 -0.03580 -0.00110 0.04441
Ca1 -0.06146 -0.05080 0.07881
Ca2 0.07535 0.02436 -0.03359
Ca3 -0.00517 0.01491 0.00236
Cr1 0.02284 0.01235 -0.00405
Cr2 0.09018 0.25247 -0.30720
Ga1 0.07257 -0.07020 -0.09891
Ga2 -0.07259 0.01733 0.10027

strain xz -2%
stress -0.1116 -0.0295 0.3295 0.1997 -1.2202 -0.1079
ε∞ 2.134077 2.053478 2.149113 -0.032723 -0.026361 -0.016501
O1 0.46523 -0.08942 -0.66260
O2 -0.47704 0.09522 0.66499
O3 -0.11037 0.16978 -0.20204
F1 0.11193 0.05669 0.03582
F2 0.06871 -0.02813 0.03895
F3 -0.08094 0.04282 0.02882
F4 0.00302 0.05468 -0.08817
F5 -0.11954 0.04888 -0.04816
F6 0.14048 0.06061 0.10158
F7 -0.04608 -0.02891 0.02009
F8 -0.01641 -0.02489 -0.02807
F9 0.10340 -0.05416 -0.15815
F10 -0.05641 0.02085 0.05064
F11 -0.07530 -0.07424 -0.09346
F12 0.11051 -0.03320 -0.05776
F13 -0.08269 -0.00190 0.03863
F14 -0.04591 0.04623 0.03867
F15 0.06618 0.03870 0.05552
F16 0.10473 -0.03778 -0.04976
F17 0.02523 -0.05388 0.09710
F18 0.03413 -0.00083 -0.04450
Ca1 0.06092 0.04827 -0.08035
Ca2 -0.07740 -0.02647 0.03417
Ca3 0.00628 -0.01498 -0.00183
Cr1 -0.02282 -0.01245 0.00241
Cr2 -0.10061 -0.26077 0.30305
Ga1 -0.06271 0.06999 0.09312
Ga2 0.07347 -0.01075 -0.08877

strain xy +2%
stress -0.0081 0.2810 -0.2273 -0.0439 0.1137 1.1831
ε∞ 2.133500 2.054438 2.148019 -0.032697 -0.020873 -0.012002
O1 -0.06544 0.01650 0.09950
O2 0.07097 -0.01330 -0.10551
O3 -0.10504 0.17101 -0.15643
F1 -0.15539 -0.11786 -0.05634
F2 0.08477 -0.03575 0.02064
F3 0.09573 -0.10076 -0.01664
F4 0.05107 0.09117 -0.03722
F5 -0.07286 0.05725 -0.05602
F6 -0.13226 -0.06685 -0.06400
F7 -0.11300 -0.13101 0.04157
F8 0.04635 0.03919 0.01147
F9 -0.05357 0.00163 0.05593
F10 0.04532 -0.03739 -0.02888
F11 0.06271 0.15690 0.06467
F12 -0.04085 0.04465 0.05651
F13 -0.00482 -0.05258 -0.02766
F14 0.03227 0.00914 -0.03182
F15 -0.12325 -0.13217 -0.05070
F16 -0.04864 0.04076 0.06849
F17 0.02172 -0.06616 0.05344
F18 0.16851 0.19796 -0.01699
Ca1 -0.08121 -0.02549 -0.02398
Ca2 -0.03249 -0.04586 0.00779
Ca3 0.11179 0.01386 0.00823
Cr1 0.12440 -0.02364 -0.00047
Cr2 -0.09063 -0.18063 0.25631
Ga1 0.07476 0.13085 -0.10301
Ga2 0.12910 0.05857 0.03111

strain xy -2%
stress -0.0780 -0.3686 0.1775 0.0465 -0.1137 -1.2003
ε∞ 2.132410 2.056060 2.147851 -0.033861 -0.020250 -0.020923
O1 0.06329 -0.01760 -0.09590
O2 -0.06879 0.01423 0.10100
O3 0.10285 -0.16134 0.14734
F1 0.16965 0.13322 0.06332
F2 -0.08342 0.02946 -0.01854
F3 -0.08937 0.08727 0.00807
F4 -0.05755 -0.09994 0.04210
F5 0.06633 -0.05505 0.05327
F6 0.13414 0.06903 0.06728
F7 0.12065 0.14331 -0.04733
F8 -0.05183 -0.04264 -0.01553
F9 0.05278 0.00181 -0.05294
F10 -0.04087 0.03446 0.02603
F11 -0.07584 -0.16402 -0.06998
F12 0.03597 -0.04065 -0.05211
F13 0.01116 0.05156 0.02386
F14 -0.03043 -0.01027 0.03134
F15 0.13925 0.14635 0.05710
F16 0.04054 -0.03728 -0.06226
F17 -0.02205 0.06696 -0.05305
F18 -0.18694 -0.21929 0.02282
Ca1 0.08078 0.02580 0.02052
Ca2 0.02798 0.04007 -0.00680
Ca3 -0.10856 -0.01706 -0.00929
Cr1 -0.12240 0.02040 0.00145
Cr2 0.09943 0.20356 -0.25091
Ga1 -0.08134 -0.12383 0.10062
Ga2 -0.12541 -0.07851 -0.03151
```

For the strain xx, ε∞ xx has the slope (2.132361 − 2.133564)/0.02 = -0.0601. The slope of the inverse is −ε∞⁻¹ (slope) ε∞⁻¹. Here and for the indices, ε∞ is the unstrained one of the permittivity's run, from a mesh of 4×3×3, whose xx, yy, zz, yz, xz and xy are 2.1328, 2.0551, 2.1478, -0.0332, -0.0206, -0.0165. With the light's pairs xx, yy, zz, yz, xz and xy as rows and the strains as columns, and averaged over the symmetry, p with the atoms held is:

```
 0.013   0.125   0.096   0.013   0.010  -0.007
 0.110   0.013   0.112   0.007  -0.021   0.009
 0.112   0.128  -0.010   0.021   0.011  -0.001
-0.004   0.003   0.010  -0.056   0.005  -0.007
 0.013  -0.019   0.006   0.001  -0.063   0.002
-0.001   0.017  -0.005  -0.007  -0.001  -0.051
```

The strain's forces shift the atoms by the inverse of the force constants times those forces, and the Raman tensors turn the shifts into a further change of ε∞, 4π/V times their product. That adds:

```
 0.130   0.079   0.131   0.010   0.032   0.017
 0.133   0.202   0.129   0.029  -0.002   0.007
 0.142   0.148   0.224  -0.045  -0.009  -0.017
-0.051   0.003  -0.011   0.044   0.008   0.022
 0.013   0.023   0.001  -0.016   0.040  -0.011
 0.021  -0.010   0.001  -0.012  -0.015   0.020
```

So the whole tensor is:

```
 0.143   0.204   0.228   0.023   0.042   0.010
 0.243   0.215   0.241   0.036  -0.023   0.016
 0.253   0.276   0.214  -0.023   0.003  -0.019
-0.055   0.006  -0.002  -0.012   0.013   0.015
 0.026   0.004   0.006  -0.015  -0.023  -0.008
 0.020   0.007  -0.004  -0.019  -0.016  -0.031
```

The strain yy was repeated from a mesh of 5×5×4, which returned these values of ε∞ for its two senses:

```
2.127244 2.054745 2.141993 -0.033310 -0.019568 -0.017200
2.138594 2.055795 2.153842 -0.033259 -0.021596 -0.015760
```

Its largest entry is p₃₂ = 0.276. The tests of the frequencies move the ions' part by up to 0.0008, and an error of 0% in every Raman tensor, half of the largest change that the finer mesh made in a tensor's square, by up to 0.0000. That repeat moves its column by up to 0.0000. In quadrature, and rounded up, that is ±0.001. The cutoff and the size of the strains weren't tested.

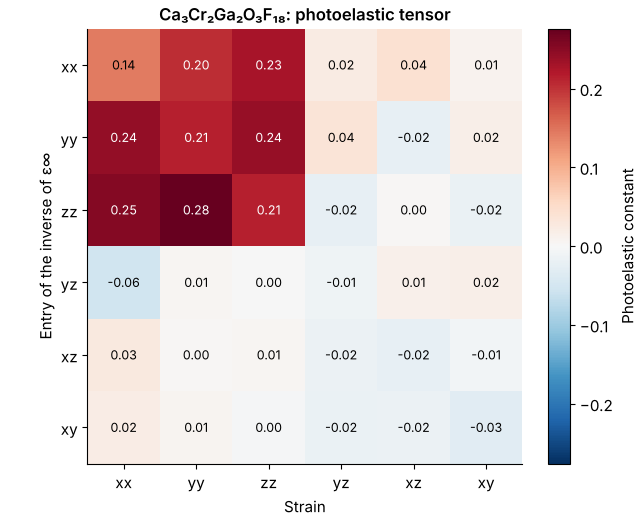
The photoelastic constants of ordering F1-1 (P1), with the atoms free: the change of each entry of the inverse of ε∞ for each strain.

The same stresses and forces give the elastic constants in GPa, with the atoms free:

```
 79.3   24.4   28.2   -3.8    9.4    0.3
 24.4   56.6   30.3  -11.2   -4.7    0.3
 28.2   30.3   61.5   -9.7   -3.6   -2.5
 -3.8  -11.2   -9.7   13.3    1.7    1.4
  9.4   -4.7   -3.6    1.7   20.4   -2.1
  0.3    0.3   -2.5    1.4   -2.1   13.2
```

Their inverse gives the strains for a pressure of 1 GPa as -0.5689, -1.3959, -1.0002, -2.0629, -0.0531, 0.0660%. Through p, ε∞ then changes by 0.02933, 0.03179 and 0.03223 along x, y and z, and over 2n that is 0.01004, 0.01109 and 0.01100 in the index for each GPa.

Sound bends light in proportion to n⁶p²/ρv³. The density ρ is 3280 kg/m³, and the speed v of a compression along each axis, taken as √(C/ρ) with that axis's own constant, is 4917, 4155 and 4331 m/s. With the light's polarisation as rows and the sound's direction as columns, the figures in 10⁻¹⁵ s³/kg are:

```
0.51  1.72  1.89
1.32  1.70  1.89
1.63  3.21  1.71
```

That leaves out the coupling to shear waves along an axis of low symmetry.

The error bars are numerical, and rounded up. They leave out the functional's own error, which is usually the larger, and all effects of temperature.

```
Our DFT code, r²SCAN+rVV10+U with spin, the stress and forces of a strained cell: 28 atoms (P1 at rest), 6×5×4 k-points, 500 eV, 22 s (median of 12 runs) on one NVIDIA GB200 GPU
Our DFT code, HSE06 with spin, ε∞ of a strained cell: 28 atoms (P1 at rest), 4×3×3 k-points, 500 eV, 136 s (median of 12 runs) on one NVIDIA GB200 GPU
Our DFT code, HSE06 with spin, ε∞ of a strained cell, from a finer mesh: 28 atoms (P1 at rest), 5×5×4 k-points, 500 eV, 6.0 min (median of 2 runs) on one NVIDIA GB200 GPU
```
